# The orderings of TiSi3PbSe9 on framework F1

The nominal charges in TiSi3PbSe9 are Ti +4, Si +4, Pb +2 and Se -2. This lists ways in which its elements can be arranged on one framework, each relaxed, atoms and cell together. These energies come from a learned interatomic potential, not from DFT, and are for static structures at zero pressure.

Framework F1 was taken from state S3. In its cell of 42 atoms, Si, Ti and Pb share sites, which gives 100100 arrangements. With the shared sites taken as alike it has space group Cm, and 2 symmetry operations map the cell on itself. 1537 distinct ones were relaxed. A lattice cluster expansion proposed most of them, by importance sampling, but every energy is the potential's own. In 1316 the atoms left the framework as they relaxed.

The mean cell, in Å and degrees: a 3.633, b 9.386, c 33.112, α 89.2, β 93.7, γ 101.6
Its other atoms, in fractional coordinates:
Se 0.052 0.978 0.787
Se 0.866 0.609 0.835
Se 0.548 0.909 0.906
Se 0.343 0.673 0.741
Se 0.719 0.567 0.656
Se 0.755 0.336 0.757
Se 0.492 0.001 0.685
Se 0.887 0.548 0.946
Se 0.172 0.221 0.877
Se 0.294 0.849 0.455
Se 0.486 0.196 0.498
Se 0.191 0.551 0.537
Se 0.628 0.483 0.428
Se 0.049 0.465 0.331
Se 0.384 0.127 0.365
Se 0.707 0.793 0.361
Se 0.586 0.251 0.604
Se 0.879 0.905 0.565
Se 0.978 0.513 0.126
Se 0.155 0.863 0.166
Se 0.857 0.218 0.209
Se 0.239 0.170 0.101
Se 0.700 0.154 0.003
Se 0.075 0.797 0.042
Se 0.403 0.474 0.034
Se 0.241 0.913 0.274
Se 0.544 0.559 0.232
The shared sites:
1 0.767 0.402 0.883
2 0.878 0.786 0.696
3 0.956 0.740 0.898
4 0.588 0.089 0.751
5 0.187 0.453 0.697
6 0.458 0.063 0.557
7 0.169 0.671 0.402
8 0.611 0.390 0.544
9 0.842 0.987 0.414
10 0.521 0.369 0.367
11 0.127 0.725 0.226
12 0.858 0.344 0.071
13 0.274 0.053 0.214
14 0.536 0.657 0.087
15 0.164 0.042 0.039

Each line gives the elements on the shared sites in that order, the space group before relaxing if it isn't P1, the number of arrangements that symmetry makes the same as this one, the relaxed volume in Å³/atom, and the energy in meV per atom above the lowest state of TiSi3PbSe9 that the search found. These are the 100 lowest of the 1537, in no order.

Si Pb Si Ti Si Si Pb Si Ti Si Si Ti Si Pb Si, Cm, ×1, 27.20, +24.1, left the framework
Si Ti Si Ti Pb Si Si Si Pb Si Si Pb Si Ti Si, Cm, ×1, 25.77, +18.7, left the framework
Si Ti Si Pb Si Si Ti Si Pb Si Si Ti Si Pb Si, Cm, ×1, 26.86, +16.1, left the framework
Si Ti Si Ti Pb Si Pb Si Ti Si Si Pb Si Si Si, Cm, ×1, 26.03, +17.4, left the framework
Si Pb Si Si Ti Si Ti Si Pb Si Si Pb Si Si Ti, Cm, ×1, 26.84, +24.0, left the framework
Si Pb Si Ti Si Si Ti Si Pb Si Si Ti Si Pb Si, Cm, ×1, 26.20, +16.2
Si Ti Si Pb Ti Si Si Si Pb Si Si Ti Si Si Pb, Cm, ×1, 25.54, +19.6, left the framework
Si Pb Si Si Ti Si Si Si Pb Si Si Pb Si Ti Ti, Cm, ×1, 25.58, +25.5, left the framework
Si Ti Si Pb Si Si Pb Si Ti Si Si Ti Si Pb Si, Cm, ×1, 26.54, +25.3, left the framework
Si Ti Si Ti Pb Si Ti Si Pb Si Si Pb Si Si Si, Cm, ×1, 25.87, +13.4, left the framework
Si Pb Si Ti Si Si Ti Si Pb Si Si Pb Si Ti Si, Cm, ×1, 26.94, +23.9, left the framework
Si Pb Si Si Ti Si Pb Si Si Ti Si Ti Si Pb Si, Cm, ×1, 26.34, +24.3, left the framework
Si Pb Si Si Ti Si Pb Si Si Si Si Ti Si Ti Pb, Cm, ×1, 26.05, +17.0, left the framework
Si Ti Si Pb Si Si Ti Si Pb Si Si Pb Si Ti Si, Cm, ×1, 26.32, +21.7, left the framework
Si Ti Si Ti Pb Si Si Si Pb Si Si Ti Si Pb Si, Cm, ×1, 25.56, +14.6, left the framework
Si Si Si Si Pb Si Ti Si Pb Ti Si Ti Si Si Pb, Cm, ×1, 25.61, +16.6, left the framework
Si Pb Si Si Si Si Ti Si Si Pb Si Ti Si Pb Ti, Cm, ×1, 26.45, +19.4, left the framework
Si Ti Si Si Pb Si Si Si Pb Ti Si Pb Si Ti Si, Cm, ×1, 26.25, +23.6, left the framework
Si Pb Si Si Ti Si Ti Si Pb Si Si Ti Si Pb Si, Cm, ×1, 26.32, +11.2
Si Ti Si Pb Si Si Ti Si Pb Si Si Pb Si Si Ti, Cm, ×1, 26.91, +26.3, left the framework
Si Si Si Si Pb Si Pb Si Ti Si Si Ti Si Pb Ti, Cm, ×1, 25.48, +15.9, left the framework
Si Si Si Si Pb Si Ti Si Ti Pb Si Ti Si Pb Si, Cm, ×1, 25.64, +17.2, left the framework
Si Pb Si Si Si Si Ti Si Pb Si Si Ti Si Ti Pb, Cm, ×1, 26.25, +18.0, left the framework
Si Pb Si Si Si Si Ti Si Pb Ti Si Ti Si Pb Si, Cm, ×1, 26.05, +16.1, left the framework
Si Pb Si Si Ti Si Pb Si Ti Si Si Ti Si Pb Si, Cm, ×1, 26.13, +15.9, left the framework
Si Ti Si Si Pb Si Ti Ti Pb Si Si Pb Si Si Si, Cm, ×1, 26.10, +25.4, left the framework
Si Ti Si Si Pb Si Ti Si Pb Ti Si Pb Si Si Si, Cm, ×1, 25.78, +11.9, left the framework
Si Si Si Si Pb Si Ti Si Pb Si Si Ti Si Pb Ti, Cm, ×1, 25.61, +16.0, left the framework
Si Pb Si Ti Ti Si Pb Si Si Si Si Pb Si Ti Si, Cm, ×1, 26.03, +24.9, left the framework
Si Ti Si Ti Pb Si Pb Si Si Si Si Ti Si Si Pb, Cm, ×1, 25.89, +15.7, left the framework
Si Pb Si Ti Si Si Ti Si Pb Si Si Pb Si Si Ti, Cm, ×1, 27.54, +26.5, left the framework
Si Pb Si Si Si Si Ti Ti Pb Si Si Ti Si Pb Si, Cm, ×1, 26.49, +26.4, left the framework
Si Ti Si Si Pb Si Pb Si Ti Si Si Si Si Pb Ti, Cm, ×1, 25.97, +18.8, left the framework
Si Ti Si Pb Ti Si Pb Si Ti Si Si Si Si Pb Si, Cm, ×1, 26.13, +21.4, left the framework
Si Ti Si Si Pb Si Ti Si Pb Si Si Si Si Pb Ti, Cm, ×1, 26.05, +11.2
Si Ti Si Pb Ti Si Ti Si Pb Si Si Si Si Pb Si, Cm, ×1, 25.89, +18.4, left the framework
Si Pb Si Si Si Ti Ti Si Pb Si Si Ti Si Pb Si, Cm, ×1, 26.25, +26.4, left the framework
Si Pb Si Si Si Si Ti Si Pb Ti Si Pb Si Ti Si, Cm, ×1, 26.16, +23.0, left the framework
Si Pb Si Si Ti Si Pb Si Ti Si Si Pb Si Ti Si, Cm, ×1, 26.13, +23.3, left the framework
Si Ti Si Si Pb Si Pb Si Ti Si Si Ti Si Si Pb, Cm, ×1, 26.18, +20.6, left the framework
Si Ti Si Pb Si Si Si Si Pb Si Si Ti Si Pb Ti, Cm, ×1, 25.74, +18.4, left the framework
Si Si Si Si Pb Si Ti Si Pb Si Si Pb Si Ti Ti, Cm, ×1, 25.79, +20.4, left the framework
Si Ti Si Si Pb Si Si Si Pb Si Si Ti Si Ti Pb, Cm, ×1, 25.69, +16.6, left the framework
Si Pb Si Ti Ti Si Pb Si Si Si Si Ti Si Pb Si, Cm, ×1, 26.31, +20.7, left the framework
Si Ti Si Si Pb Si Ti Si Pb Si Si Ti Si Si Pb, Cm, ×1, 26.13, +13.2, left the framework
Si Ti Si Si Pb Si Si Si Pb Ti Si Ti Si Pb Si, Cm, ×1, 26.06, +12.4
Si Pb Si Si Ti Si Ti Si Pb Si Si Pb Si Ti Si, Cm, ×1, 26.09, +16.3, left the framework
Si Si Si Si Pb Si Pb Si Ti Si Si Pb Si Ti Ti, Cm, ×1, 25.45, +23.0, left the framework
Si Ti Si Si Pb Si Si Ti Pb Si Si Ti Si Pb Si, Cm, ×1, 25.99, +23.9, left the framework
Si Ti Si Pb Ti Si Pb Si Si Si Si Ti Si Pb Si, Cm, ×1, 26.43, +21.3, left the framework
Si Ti Si Si Pb Si Ti Si Si Pb Si Ti Si Pb Si, Cm, ×1, 26.60, +20.3, left the framework
Si Si Si Ti Pb Si Si Si Pb Ti Si Ti Si Pb Si, Cm, ×1, 26.01, +22.1, left the framework
Si Ti Si Si Pb Si Pb Si Si Si Si Ti Si Pb Ti, Cm, ×1, 25.93, +14.2, left the framework
Si Pb Si Si Si Ti Ti Ti Pb Si Si Pb Si Si Si, Cm, ×1, 25.93, +26.4, left the framework
Si Pb Si Si Ti Si Pb Si Ti Si Si Si Si Pb Ti, Cm, ×1, 26.02, +25.1, left the framework
Si Ti Si Ti Pb Si Pb Si Ti Si Si Si Si Pb Si, Cm, ×1, 25.80, +17.2, left the framework
Si Pb Si Si Ti Si Ti Si Pb Si Si Si Si Pb Ti, Cm, ×1, 26.03, +19.2, left the framework
Si Pb Si Si Ti Si Si Si Pb Si Si Ti Si Ti Pb, Cm, ×1, 25.85, +19.3, left the framework
Si Si Si Si Pb Si Si Si Pb Ti Si Ti Si Pb Ti, Cm, ×1, 25.89, +23.1, left the framework
Si Ti Si Ti Pb Si Pb Si Si Si Si Ti Si Pb Si, Cm, ×1, 25.97, +14.3, left the framework
Si Pb Si Si Si Si Ti Si Pb Ti Si Ti Si Si Pb, Cm, ×1, 25.70, +13.0, left the framework
Si Ti Si Si Pb Si Pb Si Ti Si Si Pb Si Ti Si, Cm, ×1, 26.10, +17.7, left the framework
Si Pb Si Si Ti Si Pb Si Ti Si Si Ti Si Si Pb, Cm, ×1, 26.08, +25.8, left the framework
Si Si Si Ti Pb Si Ti Si Pb Si Si Pb Si Ti Si, Cm, ×1, 26.16, +21.3, left the framework
Si Si Si Si Pb Si Ti Si Ti Pb Si Ti Si Si Pb, Cm, ×1, 25.45, +18.1, left the framework
Si Pb Si Si Ti Si Pb Si Si Si Si Ti Si Pb Ti, Cm, ×1, 25.94, +15.0, left the framework
Si Pb Si Si Ti Si Ti Si Pb Si Si Ti Si Si Pb, Cm, ×1, 26.12, +20.0, left the framework
Si Pb Si Si Ti Si Si Si Pb Ti Si Ti Si Pb Si, Cm, ×1, 26.25, +21.7, left the framework
Si Ti Si Si Pb Si Ti Si Pb Si Si Pb Si Ti Si, Cm, ×1, 26.22, +11.4
Si Si Si Ti Pb Si Ti Si Pb Si Si Ti Si Pb Si, Cm, ×1, 26.07, +13.3
Si Ti Si Si Pb Si Si Si Pb Ti Si Ti Si Si Pb, Cm, ×1, 26.16, +24.8, left the framework
Si Ti Si Si Pb Si Ti Si Pb Si Si Ti Si Pb Si, Cm, ×1, 26.06, +0.7
Si Pb Si Si Ti Si Ti Si Pb Ti Si Pb Si Si Si, Cm, ×1, 25.85, +13.3, left the framework
Si Si Si Ti Pb Si Pb Si Ti Si Si Ti Si Pb Si, Cm, ×1, 26.09, +22.1, left the framework
Si Ti Si Ti Pb Si Pb Si Si Si Si Pb Si Ti Si, Cm, ×1, 25.97, +15.8, left the framework
Si Ti Si Si Pb Si Pb Si Ti Si Si Ti Si Pb Si, Cm, ×1, 26.14, +9.5
Si Ti Si Si Pb Si Ti Si Pb Si Ti Pb Si Si Si, Cm, ×1, 26.33, +26.1, left the framework
Si Pb Si Si Si Si Ti Si Pb Si Ti Ti Si Pb Si, Cm, ×1, 26.30, +25.6, left the framework
Si Ti Si Pb Si Si Si Si Pb Si Si Ti Si Ti Pb, Cm, ×1, 25.46, +19.1, left the framework
Si Ti Si Si Pb Si Pb Si Si Ti Si Ti Si Pb Si, Cm, ×1, 26.34, +18.9, left the framework
Si Pb Si Si Si Si Pb Si Ti Si Si Pb Si Ti Ti, Cm, ×1, 25.90, +25.2, left the framework
Si Ti Si Pb Ti Si Si Si Pb Si Si Ti Si Pb Si, Cm, ×1, 25.73, +16.5, left the framework
Si Ti Si Si Pb Si Si Si Pb Si Si Ti Si Pb Ti, Cm, ×1, 25.55, +15.0, left the framework
Si Si Si Si Pb Si Ti Si Pb Ti Si Pb Si Ti Si, Cm, ×1, 25.78, +19.4, left the framework
Si Ti Si Si Pb Si Pb Si Si Si Si Ti Si Ti Pb, Cm, ×1, 25.98, +15.2, left the framework
Si Ti Si Pb Si Si Si Si Pb Ti Si Ti Si Pb Si, Cm, ×1, 26.25, +22.4, left the framework
Si Ti Si Pb Si Si Ti Si Pb Si Si Ti Si Si Pb, Cm, ×1, 26.01, +22.8, left the framework
Si Ti Si Si Pb Si Ti Si Pb Si Si Si Si Ti Pb, Cm, ×1, 25.93, +22.6, left the framework
Si Ti Si Si Pb Si Ti Si Pb Si Si Pb Si Si Ti, Cm, ×1, 27.16, +18.2
Si Ti Si Pb Ti Si Ti Si Pb Si Si Pb Si Si Si, Cm, ×1, 26.16, +17.0, left the framework
Si Pb Si Si Si Si Ti Si Pb Si Si Ti Si Pb Ti, Cm, ×1, 26.00, +15.2, left the framework
Si Si Si Si Pb Si Pb Si Ti Si Si Ti Si Ti Pb, Cm, ×1, 25.56, +16.4, left the framework
Si Ti Si Si Pb Si Pb Si Ti Si Si Pb Si Si Ti, Cm, ×1, 26.90, +24.3, left the framework
Si Ti Si Si Pb Si Pb Si Si Ti Si Pb Si Ti Si, Cm, ×1, 27.15, +26.2, left the framework
Si Ti Si Si Pb Si Ti Si Ti Pb Si Pb Si Si Si, Cm, ×1, 26.19, +17.5, left the framework
Si Pb Si Si Si Si Pb Si Ti Si Si Ti Si Pb Ti, Cm, ×1, 26.09, +21.2, left the framework
Si Ti Si Pb Ti Si Si Si Pb Si Si Pb Si Ti Si, Cm, ×1, 25.86, +18.5, left the framework
Si Ti Si Si Pb Si Si Si Pb Si Si Pb Si Ti Ti, Cm, ×1, 25.63, +18.8, left the framework
Si Pb Si Si Si Si Ti Si Ti Pb Si Ti Si Pb Si, Cm, ×1, 26.57, +21.4, left the framework
Si Si Si Si Pb Si Ti Si Pb Si Si Ti Si Ti Pb, Cm, ×1, 25.66, +16.0, left the framework

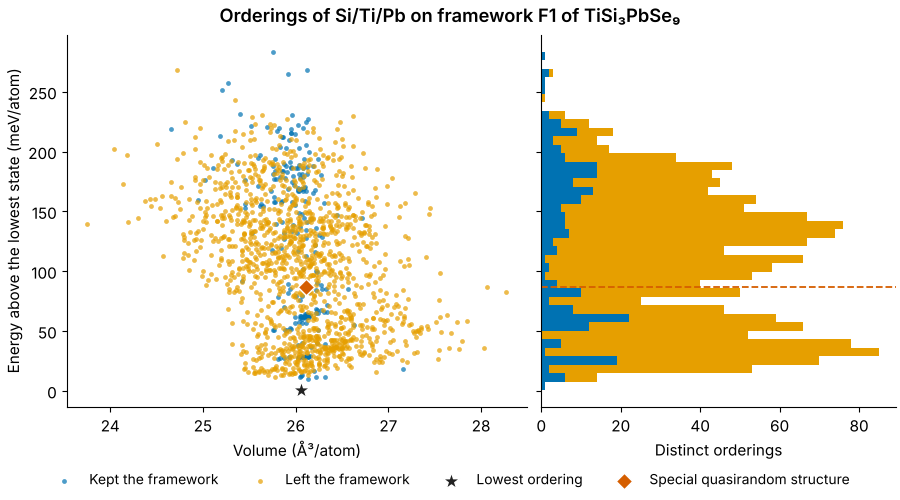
A sample of 1,537 orderings of Si/Ti/Pb in the 42-atom cell of framework F1, weighted towards low energies, lies from +0.7 to +283.5 meV/atom once relaxed. The special quasirandom structure lies at +86.7. In 1,316 the atoms left the framework.
